# Phonon polaritons: Se4Si3Cl4, polymorph S1

The nominal charges in Se4Si3Cl4 are Se +4, Si -4 and Cl -1.

The modes are from r²SCAN+rVV10, and the response to a field from r²SCAN, in our DFT code.

Light and a polar vibration of the same frequency mix into a phonon polariton. Its wave vector is k = 2πν√ε(ν), where ε(ν) is ε∞ plus each mode's S/(ν₀² − ν²). The strengths S follow from the Born charges and the modes, and are printed in the log of the infrared spectrum.

With ε∞ of 4.215, 3.981 and 3.148 along x, y and z, and without damping, these give the following. A dash marks a negative permittivity, at which no wave travels. Only the diagonal is used, which is approximate in a crystal of this low symmetry.

| cm⁻¹ | ε xx | ε yy | ε zz | k/2π along x, y, z's fields (cm⁻¹) |
| --- | --- | --- | --- | --- |
| 10.4 | 5.34 | 5.06 | 3.54 | 24 23 20 |
| 20.4 | 5.31 | 5.06 | 3.54 | 47 46 38 |
| 30.4 | 5.34 | 5.04 | 3.53 | 70 68 57 |
| 40.4 | 5.36 | 5.08 | 3.56 | 94 91 76 |
| 50.4 | 5.39 | 5.10 | 3.69 | 117 114 97 |
| 60.4 | 5.46 | 5.13 | 3.52 | 141 137 113 |
| 70.4 | 5.59 | 5.18 | 3.59 | 167 160 133 |
| 80.4 | 5.39 | 5.25 | 3.86 | 187 184 158 |
| 90.4 | 5.44 | 5.46 | 3.51 | 211 211 169 |
| 100.4 | 5.59 | 11.56 | 3.54 | 237 341 189 |
| 110.4 | 4.61 | 4.60 | 3.49 | 237 237 206 |
| 120.4 | 5.63 | 4.88 | 3.55 | 286 266 227 |
| 130.4 | 6.78 | 4.98 | 3.57 | 340 291 246 |
| 140.4 | 4.39 | 5.05 | 3.56 | 294 315 265 |
| 150.4 | 5.04 | 5.11 | 3.60 | 338 340 285 |
| 160.4 | 5.20 | 5.17 | 3.60 | 366 365 304 |
| 170.4 | 5.17 | 4.90 | 3.36 | 387 377 313 |
| 180.4 | 5.42 | 5.33 | 3.68 | 420 416 346 |
| 190.4 | 5.54 | 5.47 | 3.77 | 448 445 370 |
| 200.4 | 5.71 | 5.77 | 4.03 | 479 481 402 |
| 210.4 | 6.19 | 7.84 | 4.22 | 523 589 432 |
| 220.4 | 3.40 | 3.04 | -1.17 | 407 384 – |
| 230.4 | 5.22 | 4.80 | 2.95 | 526 505 396 |
| 240.4 | 5.48 | 5.07 | 3.22 | 563 541 431 |
| 250.4 | 5.64 | 5.23 | 3.32 | 595 573 457 |
| 260.4 | 5.79 | 5.36 | 3.38 | 626 603 479 |
| 270.4 | 5.94 | 5.49 | 3.42 | 659 634 500 |
| 280.4 | 6.12 | 5.63 | 3.45 | 694 665 521 |
| 290.4 | 6.33 | 5.78 | 3.48 | 731 698 542 |
| 300.4 | 6.59 | 5.97 | 3.51 | 771 734 562 |
| 310.4 | 6.94 | 6.20 | 3.53 | 818 773 583 |
| 320.4 | 7.41 | 6.49 | 3.55 | 872 816 604 |
| 330.4 | 8.12 | 6.89 | 3.57 | 941 867 625 |
| 340.4 | 9.27 | 7.45 | 3.60 | 1036 929 646 |
| 350.4 | 11.53 | 8.35 | 3.63 | 1190 1012 667 |
| 360.4 | 18.01 | 9.98 | 3.66 | 1530 1139 689 |
| 370.4 | 215.15 | 14.50 | 3.73 | 5433 1410 715 |
| 380.4 | -10.55 | 38.82 | 3.73 | – 2370 734 |
| 390.4 | -2.77 | -15.30 | 3.78 | – – 759 |
| 400.4 | -0.20 | -2.89 | 3.84 | – – 785 |
| 410.4 | 1.07 | 0.24 | 3.93 | 424 201 814 |
| 420.4 | 1.83 | 1.97 | 4.07 | 569 589 848 |
| 430.4 | 2.37 | 6.41 | 4.40 | 662 1090 903 |
| 440.4 | 3.41 | 1.59 | 13.56 | 814 555 1622 |
| 450.4 | 2.95 | 2.81 | 3.40 | 774 755 830 |
| 460.4 | 3.24 | 4.33 | 3.89 | 828 958 909 |
| 470.4 | 3.47 | -1.13 | 4.29 | 876 – 974 |
| 480.4 | 3.81 | 2.13 | 5.11 | 937 702 1086 |
| 490.4 | 5.72 | 2.75 | 13.08 | 1173 813 1773 |
| 500.4 | 3.18 | 3.07 | 1.20 | 893 876 547 |
| 510.4 | 3.62 | 3.32 | 2.61 | 971 930 825 |
| 520.4 | 3.84 | 3.54 | 3.07 | 1019 979 912 |
| 530.4 | 4.02 | 3.76 | 3.34 | 1064 1029 969 |
| 540.4 | 4.22 | 4.00 | 3.54 | 1110 1081 1017 |
| 550.4 | 4.45 | 4.31 | 3.74 | 1161 1142 1065 |
| 560.4 | 4.77 | 4.76 | 3.97 | 1223 1222 1117 |
| 570.4 | 5.29 | 5.59 | 4.26 | 1312 1349 1177 |
| 580.4 | 6.45 | 8.08 | 4.69 | 1474 1650 1258 |
| 590.4 | 11.04 | -73.13 | 5.39 | 1962 – 1371 |
| 600.4 | -4.54 | -0.84 | 7.02 | – – 1591 |
| 610.4 | 1.06 | 1.28 | 17.02 | 629 692 2518 |
| 620.4 | 2.06 | 2.02 | -7.01 | 891 881 – |
| 630.4 | 2.59 | 2.41 | -0.67 | 1015 978 – |
| 640.4 | 2.89 | 2.65 | 0.78 | 1088 1043 564 |
| 650.4 | 3.08 | 2.82 | 1.42 | 1141 1093 774 |
| 660.4 | 3.21 | 2.95 | 1.78 | 1184 1134 882 |
| 670.4 | 3.32 | 3.05 | 2.02 | 1221 1170 953 |
| 680.4 | 3.40 | 3.13 | 2.19 | 1254 1203 1006 |
| 690.4 | 3.46 | 3.19 | 2.31 | 1285 1234 1049 |
| 700.4 | 3.52 | 3.25 | 2.41 | 1314 1262 1086 |
| 710.4 | 3.57 | 3.30 | 2.48 | 1342 1290 1119 |
| 720.4 | 3.61 | 3.34 | 2.54 | 1368 1316 1149 |
| 730.4 | 3.64 | 3.38 | 2.60 | 1394 1342 1177 |
| 740.4 | 3.68 | 3.41 | 2.64 | 1419 1367 1203 |
| 750.4 | 3.70 | 3.44 | 2.68 | 1444 1392 1228 |
| 760.4 | 3.73 | 3.47 | 2.71 | 1468 1416 1252 |
| 770.4 | 3.75 | 3.49 | 2.74 | 1492 1439 1275 |
| 780.4 | 3.77 | 3.51 | 2.77 | 1516 1462 1298 |
| 790.4 | 3.79 | 3.53 | 2.79 | 1539 1486 1320 |

Where some of the whole tensor's principal values are negative and others positive the crystal is hyperbolic, and guides light on cones. These are the ranges over which the number of negative values stays the same, leaving out those narrower than 3 cm⁻¹:

| From (cm⁻¹) | To (cm⁻¹) | Signs |
| --- | --- | --- |
| 371 | 384 | one principal value negative |
| 384 | 402 | two negative |
| 402 | 409 | one principal value negative |
| 433 | 436 | one principal value negative |
| 467 | 472 | one principal value negative |
| 492 | 499 | one principal value negative |
| 590 | 595 | one principal value negative |
| 596 | 603 | two negative |
| 603 | 607 | one principal value negative |
| 615 | 634 | one principal value negative |

A flat face binds a surface polariton near where ε rises through −1, and a small sphere resonates where it rises through −2. Taking each axis as if it were isotropic, and leaving out crossings that lie within 1 cm⁻¹ of a mode with strength along that axis:

| Axis | ε = −1 (cm⁻¹) | ε = −2 (cm⁻¹) |
| --- | --- | --- |
| x | 396, 604 | 393, 603 |
| y | 214, 405, 435, 471, 600 | 402, 435, 470, 598 |
| z | 220, 442, 497, 629 | 442, 496, 626 |

With a break of under 0.5 cm⁻¹ taken as none, the widest band in which ε is under −1 is 371.1–396.3 cm⁻¹ along x, 384.1–405.4 cm⁻¹ along y and 614.6–629.1 cm⁻¹ along z. Such a band can end within 1 cm⁻¹ of a mode, and so at a crossing that the table leaves out.

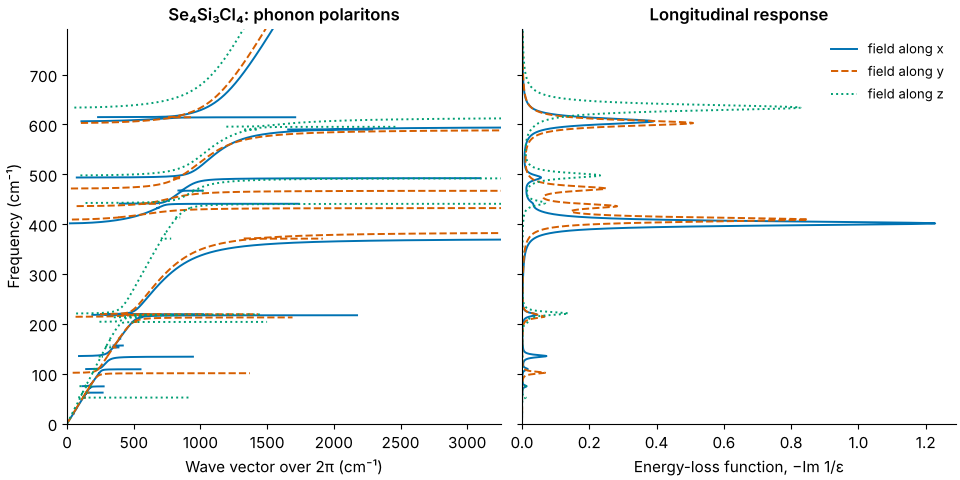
Left: the dispersion of light in polymorph S1 of Se4Si3Cl4, without damping, for a field along each Cartesian axis. No wave travels where a curve is missing. Right: the energy-loss function with the assumed widths, which peaks at the longitudinal frequencies.

The widest ranges over which it is hyperbolic without a break, on a grid with steps of 0.13 cm⁻¹, are 371–409, 615–634 and 590–607 cm⁻¹.
